# Raman spectra of a single crystal: Th4Sc2Pd2O13, polymorph F3

The nominal charges in Th4Sc2Pd2O13 are Th +4, Sc +3, Pd +2 and O -2.

The state of this polymorph that was run is F3-1.

The modes are from r²SCAN+rVV10, and the response to a field from r²SCAN, in our DFT code.

A single crystal shows a mode's Raman tensor entry by entry. With the laser polarised along i and the analyser along j, a line's area goes as the square of the entry ij, summed over a degenerate mode's partners, times (ν₀ − ν)⁴ (n + 1)/ν, as in a powder. So turning the crystal sorts the lines by symmetry. The tensors are those calculated for the Raman spectrum, in the Cartesian axes of the relaxed cell, and are printed in its log.

The largest area is that of the mode at 535 cm⁻¹ (A) in the geometry xx, where the squared entry is 28.8691 Å⁴/amu. With that as 100, at 532 nm and 300 K, the areas are:

| cm⁻¹ | Symmetry | xx | yy | zz | yz | xz | xy |
| --- | --- | --- | --- | --- | --- | --- | --- |
| 85.9 | A | 33.9 | 1.0 | 2.2 | 0.0 | 0.3 | 0.0 |
| 89.0 | B | 0.0 | 0.0 | 0.0 | 0.6 | 0.0 | 0.1 |
| 92.1 | B | 0.0 | 0.0 | 0.0 | 1.2 | 0.0 | 1.0 |
| 93.6 | A | 4.4 | 3.6 | 0.4 | 0.0 | 1.2 | 0.0 |
| 99.1 | A | 0.6 | 2.4 | 1.1 | 0.0 | 1.5 | 0.0 |
| 105.6 | B | 0.0 | 0.0 | 0.0 | 3.3 | 0.0 | 1.3 |
| 111.5 | B | 0.0 | 0.0 | 0.0 | 0.3 | 0.0 | 0.6 |
| 113.0 | A | 0.1 | 2.1 | 0.3 | 0.0 | 0.0 | 0.0 |
| 115.2 | B | 0.0 | 0.0 | 0.0 | 0.6 | 0.0 | 1.7 |
| 129.7 | A | 1.1 | 1.1 | 0.1 | 0.0 | 0.3 | 0.0 |
| 153.6 | B | 0.0 | 0.0 | 0.0 | 2.8 | 0.0 | 0.0 |
| 154.6 | A | 0.2 | 1.5 | 3.4 | 0.0 | 0.2 | 0.0 |
| 162.7 | A | 1.2 | 0.1 | 0.3 | 0.0 | 0.2 | 0.0 |
| 168.2 | B | 0.0 | 0.0 | 0.0 | 0.1 | 0.0 | 2.3 |
| 174.6 | A | 6.7 | 1.5 | 0.1 | 0.0 | 0.0 | 0.0 |
| 204.3 | B | 0.0 | 0.0 | 0.0 | 2.7 | 0.0 | 0.0 |
| 205.3 | A | 20.2 | 0.2 | 2.9 | 0.0 | 2.8 | 0.0 |
| 220.9 | B | 0.0 | 0.0 | 0.0 | 0.2 | 0.0 | 5.8 |
| 235.2 | A | 10.2 | 4.5 | 0.3 | 0.0 | 0.1 | 0.0 |
| 263.9 | B | 0.0 | 0.0 | 0.0 | 0.1 | 0.0 | 0.2 |
| 266.0 | A | 13.8 | 1.5 | 0.1 | 0.0 | 4.8 | 0.0 |
| 282.0 | B | 0.0 | 0.0 | 0.0 | 0.0 | 0.0 | 0.3 |
| 282.2 | A | 11.4 | 0.8 | 2.9 | 0.0 | 0.0 | 0.0 |
| 289.1 | A | 0.0 | 6.8 | 1.7 | 0.0 | 0.4 | 0.0 |
| 299.3 | A | 1.6 | 3.3 | 1.0 | 0.0 | 4.9 | 0.0 |
| 300.3 | B | 0.0 | 0.0 | 0.0 | 0.1 | 0.0 | 0.0 |
| 303.2 | B | 0.0 | 0.0 | 0.0 | 0.6 | 0.0 | 0.3 |
| 307.4 | B | 0.0 | 0.0 | 0.0 | 0.3 | 0.0 | 0.4 |
| 315.0 | B | 0.0 | 0.0 | 0.0 | 0.3 | 0.0 | 5.4 |
| 318.9 | A | 1.5 | 0.8 | 1.2 | 0.0 | 3.0 | 0.0 |
| 336.5 | A | 1.2 | 1.0 | 0.3 | 0.0 | 2.0 | 0.0 |
| 347.2 | B | 0.0 | 0.0 | 0.0 | 1.0 | 0.0 | 2.1 |
| 348.9 | A | 39.9 | 0.1 | 0.0 | 0.0 | 0.0 | 0.0 |
| 354.9 | B | 0.0 | 0.0 | 0.0 | 0.1 | 0.0 | 0.9 |
| 375.1 | B | 0.0 | 0.0 | 0.0 | 1.7 | 0.0 | 6.0 |
| 376.1 | B | 0.0 | 0.0 | 0.0 | 0.3 | 0.0 | 0.1 |
| 383.4 | A | 1.8 | 0.9 | 2.4 | 0.0 | 5.9 | 0.0 |
| 397.5 | B | 0.0 | 0.0 | 0.0 | 0.2 | 0.0 | 12.3 |
| 403.4 | A | 1.3 | 0.0 | 0.0 | 0.0 | 5.1 | 0.0 |
| 408.6 | A | 4.2 | 1.3 | 0.6 | 0.0 | 0.5 | 0.0 |
| 417.5 | B | 0.0 | 0.0 | 0.0 | 0.2 | 0.0 | 1.3 |
| 421.6 | A | 0.1 | 0.4 | 7.9 | 0.0 | 2.2 | 0.0 |
| 435.7 | B | 0.0 | 0.0 | 0.0 | 0.2 | 0.0 | 3.1 |
| 446.4 | A | 0.1 | 7.0 | 0.8 | 0.0 | 0.9 | 0.0 |
| 450.5 | A | 2.0 | 0.1 | 5.5 | 0.0 | 5.4 | 0.0 |
| 462.8 | B | 0.0 | 0.0 | 0.0 | 2.4 | 0.0 | 6.4 |
| 468.1 | B | 0.0 | 0.0 | 0.0 | 0.0 | 0.0 | 0.0 |
| 482.6 | A | 25.9 | 5.7 | 3.2 | 0.0 | 0.1 | 0.0 |
| 485.3 | A | 3.7 | 0.8 | 6.4 | 0.0 | 0.1 | 0.0 |
| 490.8 | A | 0.4 | 10.9 | 21.6 | 0.0 | 3.9 | 0.0 |
| 494.6 | B | 0.0 | 0.0 | 0.0 | 3.9 | 0.0 | 11.0 |
| 535.3 | A | 100.0 | 16.0 | 1.7 | 0.0 | 2.4 | 0.0 |
| 543.8 | B | 0.0 | 0.0 | 0.0 | 6.7 | 0.0 | 1.2 |
| 573.4 | A | 3.2 | 7.1 | 1.0 | 0.0 | 0.4 | 0.0 |
| 581.9 | B | 0.0 | 0.0 | 0.0 | 0.3 | 0.0 | 6.6 |
| 587.8 | B | 0.0 | 0.0 | 0.0 | 0.2 | 0.0 | 3.6 |
| 597.5 | A | 51.0 | 10.8 | 0.5 | 0.0 | 1.4 | 0.0 |
| 615.0 | B | 0.0 | 0.0 | 0.0 | 7.4 | 0.0 | 2.4 |
| 634.3 | B | 0.0 | 0.0 | 0.0 | 2.3 | 0.0 | 8.7 |
| 646.2 | A | 74.4 | 1.5 | 6.2 | 0.0 | 3.7 | 0.0 |

The polar modes' values are for transverse waves, and a geometry that makes a longitudinal or an oblique wave would shift them.

The Raman tensors are static ones, which hold for a laser well below the crystal's electronic transitions. On its k-mesh, r²SCAN+rVV10 gives a gap of 2.40 eV and a smallest direct gap of 2.44 eV. The r²SCAN run for the field gives a gap of 2.41 eV on its own mesh. HSE06 gives 3.85 eV, on the mesh of its run in a field. The laser's 2.33 eV is 0.07 eV below the smallest calculated gap, where the approach to resonance can already strengthen some lines more than others.

These gaps are only a guide to where absorption starts, since semilocal functionals tend to make gaps too small, a k-mesh can miss the band edges, and excitons are left out. The modes' frequencies and symmetries don't depend on the laser, but the strengths are those of scattering far from resonance, and a spectrum measured with this laser may have different ones.

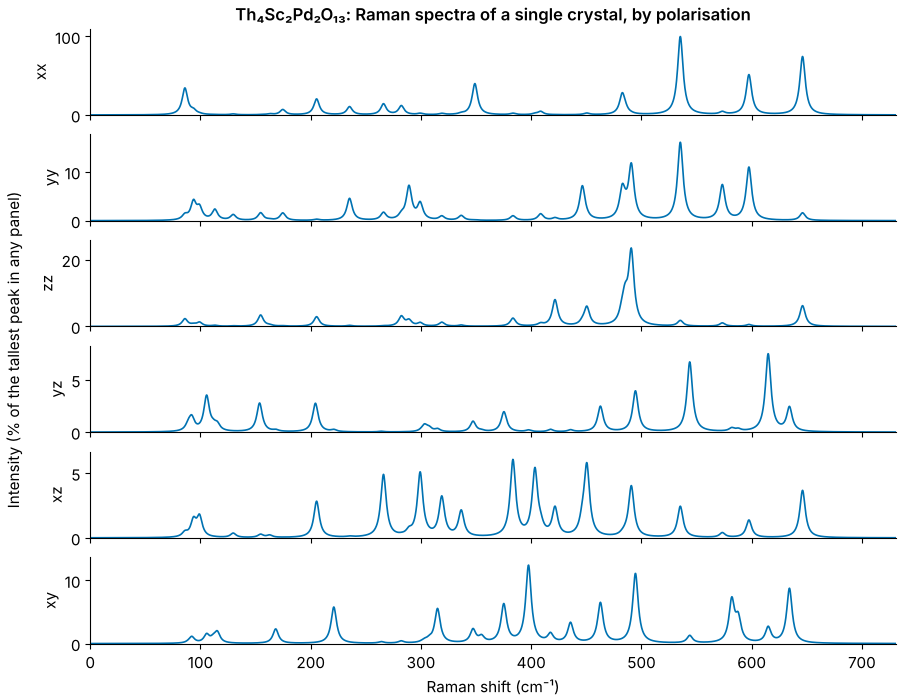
The Raman spectra of a single crystal of polymorph F3 of Th4Sc2Pd2O13 at 532 nm and 300 K, with resonance left out. Each panel's two letters are the Cartesian axes along which the incoming and the scattered light are polarised, and each has its own scale. Lines are drawn 6 cm⁻¹ wide.
